# Thermoelectric transport: SbWS4F, polymorph S1

The bands are VASP's, in r²SCAN, with a Hubbard U where the polymorph has one.

The nominal charges in SbWS4F are Sb +3, W +6, S -2 and F -1.

## Thermoelectric transport in SbWS4F (S1)

The values are those of state S1, which stands for the polymorph. The bands, and any rates of scattering, are those of the calculation of the carriers.

### From the bands alone

The Seebeck coefficient S is the mean entropy that a carrier takes with it, over its charge. It depends on how the time between collisions changes with energy, and not on its size, so with few carriers, all of one kind, the bands nearly settle it. Rigid bands are filled to each doping. Two simple models show how much it hangs on the scattering: one time for all carriers, and a rate in proportion to the density of states, as sound waves give. σ/τ is the conductivity for each second of that one time. A mean S is tr(σS)/tr σ, in which each direction counts by its conductivity, so off-diagonal terms can put it outside the three entries shown. The second model's rate can turn the sign of S, which is that model's doing and no prediction. Where heat excites about as many carriers as the doping gives, electrons and holes cancel in S, which then hangs on the gap and on the ratio of their times.

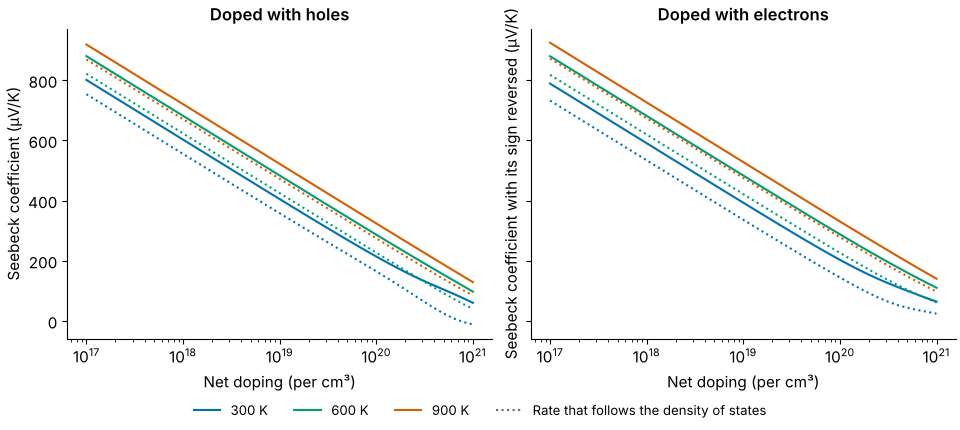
The Seebeck coefficient of SbWS4F (S1) from its bands alone, for grains side by side. Solid lines give every carrier the same time between collisions, and dotted ones a rate of scattering in proportion to the density of states.

With holes, BoltzTraP2's sums give the following, with S in μV/K:

| T (K) | Net doping per cm³ | Fermi level into the band (eV) | S xx | S yy | S zz | Mean S | Mean S in the second model | σ/τ (S/(m s)) |
| --- | --- | --- | --- | --- | --- | --- | --- | --- |
| 300 | 10¹⁷ | −0.176 | +806 | +812 | +698 | +801 | +754 | 1.11×10¹⁵ |
| 300 | 3×10¹⁷ | −0.147 | +711 | +717 | +604 | +707 | +659 | 3.33×10¹⁵ |
| 300 | 10¹⁸ | −0.116 | +608 | +614 | +500 | +603 | +555 | 1.11×10¹⁶ |
| 300 | 3×10¹⁸ | −0.088 | +513 | +519 | +405 | +508 | +461 | 3.33×10¹⁶ |
| 300 | 10¹⁹ | −0.056 | +410 | +416 | +302 | +405 | +358 | 1.11×10¹⁷ |
| 300 | 3×10¹⁹ | −0.025 | +316 | +322 | +209 | +312 | +266 | 3.34×10¹⁷ |
| 300 | 10²⁰ | +0.013 | +216 | +223 | +112 | +214 | +165 | 1.12×10¹⁸ |
| 300 | 3×10²⁰ | +0.060 | +135 | +140 | +69 | +135 | +68 | 3.34×10¹⁸ |
| 300 | 10²¹ | +0.127 | +62 | +56 | +125 | +61 | −11 | 8.84×10¹⁸ |
| 600 | 10¹⁷ | −0.415 | +882 | +882 | +844 | +880 | +822 | 8.57×10¹⁴ |
| 600 | 3×10¹⁷ | −0.358 | +787 | +787 | +749 | +786 | +727 | 2.57×10¹⁵ |
| 600 | 10¹⁸ | −0.296 | +684 | +684 | +646 | +682 | +623 | 8.57×10¹⁵ |
| 600 | 3×10¹⁸ | −0.239 | +589 | +589 | +551 | +587 | +529 | 2.57×10¹⁶ |
| 600 | 10¹⁹ | −0.176 | +485 | +485 | +449 | +484 | +425 | 8.55×10¹⁶ |
| 600 | 3×10¹⁹ | −0.119 | +391 | +391 | +357 | +389 | +331 | 2.55×10¹⁷ |
| 600 | 10²⁰ | −0.053 | +288 | +288 | +263 | +287 | +227 | 8.32×10¹⁷ |
| 600 | 3×10²⁰ | +0.013 | +196 | +194 | +196 | +195 | +134 | 2.35×10¹⁸ |
| 600 | 10²¹ | +0.099 | +99 | +93 | +146 | +98 | +41 | 6.17×10¹⁸ |
| 900 | 10¹⁷ | −0.682 | +920 | +918 | +923 | +919 | +869 | 6.07×10¹⁴ |
| 900 | 3×10¹⁷ | −0.596 | +825 | +823 | +828 | +824 | +775 | 1.82×10¹⁵ |
| 900 | 10¹⁸ | −0.503 | +722 | +720 | +724 | +721 | +671 | 6.07×10¹⁵ |
| 900 | 3×10¹⁸ | −0.418 | +627 | +625 | +630 | +626 | +576 | 1.82×10¹⁶ |
| 900 | 10¹⁹ | −0.324 | +523 | +521 | +526 | +522 | +473 | 6.06×10¹⁶ |
| 900 | 3×10¹⁹ | −0.238 | +429 | +427 | +433 | +428 | +378 | 1.81×10¹⁷ |
| 900 | 10²⁰ | −0.143 | +325 | +323 | +333 | +324 | +275 | 5.91×10¹⁷ |
| 900 | 3×10²⁰ | −0.051 | +231 | +229 | +246 | +231 | +182 | 1.68×10¹⁸ |
| 900 | 10²¹ | +0.062 | +130 | +126 | +159 | +129 | +85 | 4.62×10¹⁸ |

With four different tenths of the k-points left out of the fit, the mean S at 300 K and 10¹⁹ holes per cm³ is +405.0, +405.2, +404.3 and +403.6.

With electrons, BoltzTraP2's sums give the following, with S in μV/K:

| T (K) | Net doping per cm³ | Fermi level into the band (eV) | S xx | S yy | S zz | Mean S | Mean S in the second model | σ/τ (S/(m s)) |
| --- | --- | --- | --- | --- | --- | --- | --- | --- |
| 300 | 10¹⁷ | −0.175 | −794 | −795 | −745 | −789 | −733 | 2.88×10¹⁵ |
| 300 | 3×10¹⁷ | −0.147 | −699 | −700 | −650 | −695 | −638 | 8.63×10¹⁵ |
| 300 | 10¹⁸ | −0.115 | −596 | −597 | −547 | −591 | −534 | 2.88×10¹⁶ |
| 300 | 3×10¹⁸ | −0.087 | −501 | −502 | −452 | −496 | −440 | 8.63×10¹⁶ |
| 300 | 10¹⁹ | −0.055 | −398 | −399 | −349 | −393 | −337 | 2.87×10¹⁷ |
| 300 | 3×10¹⁹ | −0.024 | −305 | −305 | −255 | −300 | −243 | 8.54×10¹⁷ |
| 300 | 10²⁰ | +0.013 | −209 | −207 | −156 | −203 | −145 | 2.76×10¹⁸ |
| 300 | 3×10²⁰ | +0.058 | −134 | −130 | −78 | −129 | −67 | 7.54×10¹⁸ |
| 300 | 10²¹ | +0.131 | −69 | −62 | −32 | −64 | −24 | 1.97×10¹⁹ |
| 600 | 10¹⁷ | −0.412 | −886 | −881 | −831 | −880 | −818 | 2.17×10¹⁵ |
| 600 | 3×10¹⁷ | −0.356 | −791 | −786 | −736 | −786 | −724 | 6.51×10¹⁵ |
| 600 | 10¹⁸ | −0.293 | −687 | −683 | −632 | −682 | −620 | 2.17×10¹⁶ |
| 600 | 3×10¹⁸ | −0.236 | −593 | −588 | −538 | −587 | −525 | 6.51×10¹⁶ |
| 600 | 10¹⁹ | −0.174 | −489 | −485 | −434 | −484 | −422 | 2.16×10¹⁷ |
| 600 | 3×10¹⁹ | −0.116 | −395 | −390 | −341 | −390 | −328 | 6.45×10¹⁷ |
| 600 | 10²⁰ | −0.050 | −294 | −289 | −240 | −288 | −227 | 2.10×10¹⁸ |
| 600 | 3×10²⁰ | +0.016 | −205 | −199 | −153 | −200 | −140 | 5.92×10¹⁸ |
| 600 | 10²¹ | +0.108 | −114 | −109 | −77 | −111 | −61 | 1.63×10¹⁹ |
| 900 | 10¹⁷ | −0.675 | −928 | −925 | −885 | −925 | −872 | 1.67×10¹⁵ |
| 900 | 3×10¹⁷ | −0.590 | −834 | −831 | −790 | −830 | −777 | 5.00×10¹⁵ |
| 900 | 10¹⁸ | −0.496 | −730 | −727 | −687 | −727 | −674 | 1.66×10¹⁶ |
| 900 | 3×10¹⁸ | −0.411 | −635 | −632 | −592 | −632 | −579 | 4.99×10¹⁶ |
| 900 | 10¹⁹ | −0.318 | −532 | −529 | −489 | −528 | −475 | 1.66×10¹⁷ |
| 900 | 3×10¹⁹ | −0.232 | −437 | −434 | −394 | −434 | −381 | 4.96×10¹⁷ |
| 900 | 10²⁰ | −0.136 | −334 | −331 | −292 | −331 | −279 | 1.63×10¹⁸ |
| 900 | 3×10²⁰ | −0.043 | −241 | −239 | −202 | −238 | −188 | 4.66×10¹⁸ |
| 900 | 10²¹ | +0.073 | −142 | −141 | −112 | −141 | −98 | 1.34×10¹⁹ |

With four different tenths of the k-points left out of the fit, the mean S at 300 K and 10¹⁹ electrons per cm³ is −392.2, −393.3, −393.0 and −393.3.

### Limits

The error bar on a Seebeck coefficient from the bands alone is its largest change when a tenth of the k-points is left out of the fit. That covers the sampling alone, and not the functional or the model. Along [1 0 2] the holes' mass is over 3, so their motion that way would be by hopping, and band transport's values along it aren't to be believed. Along [1 0 2] the electrons' mass is over 3, so their motion that way would be by hopping, and band transport's values along it aren't to be believed. Two of the electrons' bands meet within 0.1 eV of the edge. The series rounds such a crossing, which can move the mass by more than its error bar. Spin–orbit coupling is left out of S1, though heavy elements make up much of a band edge in the run that relaxed the cell, so that side's mass is uncertain. No power factor is given. It would need the static permittivity and the elastic constants of this cell from DFT. The bands are taken as rigid, and as they are at 0 K. Whether the crystal can be doped so far, or survives these temperatures, isn't decided here.
